# Growing a film: the amorphous limit and substrates: CsAl3HgH12, polymorph F1

The nominal charges in CsAl3HgH12 are Cs +1, Al +3, Hg +2 and H -1.

Five copies of S1, of 102 atoms each, were melted in the learned potential at 1200 K, which is superheated and no melting point, and held there for 8 ps. Each liquid was relaxed as it stood, and also cooled from 900 to 240 K at 20.6 K/ps and then relaxed.

To melt it, the crystal was expanded and heated in steps. The slowest element's mean square displacement in each step, as the median of the five, and then in each held liquid over its second half:
```
1200 K  6.02 Å²
in the liquids: 4.6 6.2 7.5 12.0 5.3 Å²
```

Energies in meV/atom at 0 K. Strongest Bragg peak (S1 has 0.69; above 0.5 not counted as a glass). Share of the nominal anions bonded to another one.
```
melt  quench   E - E(S1)  V/V(S1)  Bragg peak  paired anions
   1  at once      +49.1     1.25        0.11           0.17
   2  at once      +57.4     1.37        0.19           0.17
   3  at once      +46.8     1.25        0.11           0.17
   4  at once      +51.5     1.28        0.12           0.17
   5  at once      +57.0     1.28        0.12           0.17
   1  cooled       +43.5     1.35        0.16           0.17
   2  cooled       +44.8     1.30        0.13           0.17
   3  cooled       +43.1     1.34        0.13           0.17
   4  cooled       +44.1     1.28        0.17           0.17
   5  cooled       +41.6     1.29        0.15           0.17
at once: 5 glasses, lowest +46.8, mean +52.4, standard deviation 4.7
cooled: 5 glasses, lowest +41.6, mean +43.4, standard deviation 1.2
```

The samples are small and were cooled in picoseconds, so a real amorphous film would lie lower, and the limit is an upper bound. The standard deviation is between melts, and leaves out the error of the potential. Only lattices were compared, with nothing calculated of the interface or of reactions at it. Matches in large cells often arise by chance.

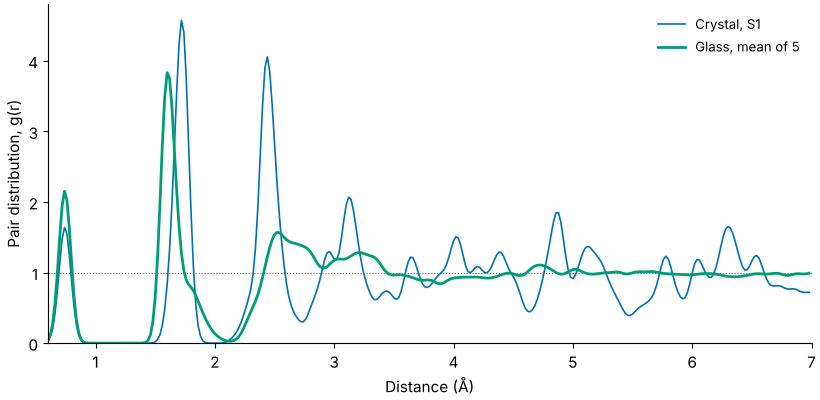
The pair distribution of all atoms in S1 and in the cooled glasses, broadened by 0.05 Å.

Each close polymorph's matches follow. Planes are indexed in the conventional cell on the first line, and a positive strain stretches the film.

```
F1: P1, a b c 5.822 7.869 9.290, angles 81.4 89.8 89.9, from DFT, at this ordering's positions with shared sites taken as one
substrate  face        film plane  cells, film:substrate  area (Å²)  film's strains (%)
MgAl2O4    (1 1 0)     (0 0 1)                       1:1       46.0  +2.48 -2.06
Ge         (1 1 0)     (0 0 1)                       1:2       45.2  +1.62 -2.89
GaAs       (1 1 0)     (0 0 1)                       1:2       45.1  +1.53 -2.97
TiO2       (1 1 0)     (0 1 -1)                      1:4       76.5  +1.39 -0.65
GaP        (0 0 1)     (0 0 1)                       2:6       88.8  -0.91 -2.26
Si         (0 0 1)     (0 0 1)                       2:6       88.6  -0.99 -2.34
substrates that match: 13 of 29, the first 6 shown
```

```
F2: Cm, a b c 19.298 5.818 7.858, angles 90.0 107.8 90.0, from DFT, at this ordering's positions with shared sites taken as one
substrate  face        film plane  cells, film:substrate  area (Å²)  film's strains (%)
MgAl2O4    (1 1 0)     (1 0 0)                       1:1       46.0  +2.62 -1.99
Ge         (1 1 0)     (1 0 0)                       1:2       45.2  +1.75 -2.82
GaAs       (1 1 0)     (1 0 0)                       1:2       45.1  +1.67 -2.90
MgO        (1 1 1)     (2 0 -1)                      1:8       60.7  +1.76 -1.51
GaP        (0 0 1)     (1 0 0)                       2:6       88.8  -0.85 -2.12
Si         (0 0 1)     (1 0 0)                       2:6       88.6  -0.93 -2.20
substrates that match: 13 of 29, the first 6 shown
```

```
S35: P1, a b c 5.842 7.912 9.407, angles 100.1 91.7 91.1, from DFT
substrate  face        film plane  cells, film:substrate  area (Å²)  film's strains (%)
MgAl2O4    (1 1 0)     (0 0 1)                       1:1       46.0  +2.15 -2.59
SiC        (0 0 0 1)   (1 0 0)                       1:9       73.6  +2.80 -2.22
TiO2       (1 1 0)     (0 1 1)                       1:4       76.5  +1.09 -2.70
NaCl       (0 0 1)     (0 0 1)                       2:6       92.4  +1.29 -1.25
SrTiO3     (0 0 1)     (0 0 1)                       2:6       91.1  +0.56 -1.96
LiF        (0 0 1)     (0 0 1)                      2:12       94.9  +2.63 +0.06
substrates that match: 7 of 29, the first 6 shown
```

```
S21: Cm, a b c 19.122 5.797 7.910, angles 90.0 99.9 90.0, from DFT
substrate  face        film plane  cells, film:substrate  area (Å²)  film's strains (%)
MgAl2O4    (1 1 0)     (1 0 0)                       1:1       46.0  +1.95 -1.64
Ge         (1 1 0)     (1 0 0)                       1:2       45.2  +1.09 -2.47
GaAs       (1 1 0)     (1 0 0)                       1:2       45.1  +1.01 -2.55
KTaO3      (1 1 0)     (1 0 0)                       1:2       44.8  +0.68 -2.87
LiF        (0 0 1)     (2 0 -1)                      1:8       63.3  -0.56 -2.98
GaP        (0 0 1)     (1 0 0)                       2:6       88.8  -0.49 -2.75
substrates that match: 14 of 29, the first 6 shown
```

```
F3: Pm, a b c 7.943 5.800 9.358, angles 90.0 99.3 90.0, from DFT, at this ordering's positions with shared sites taken as one
substrate  face        film plane  cells, film:substrate  area (Å²)  film's strains (%)
MgAl2O4    (1 1 0)     (0 0 1)                       1:1       46.0  +1.53 -1.68
Ge         (1 1 0)     (0 0 1)                       1:2       45.2  +0.67 -2.51
GaAs       (1 1 0)     (0 0 1)                       1:2       45.1  +0.59 -2.59
KTaO3      (1 1 0)     (0 0 1)                       1:2       44.8  +0.26 -2.91
SiC        (0 0 0 1)   (0 1 0)                       1:9       73.6  +2.64 -2.18
TiO2       (1 1 0)     (1 0 1)                       1:4       76.5  +1.77 -1.93
substrates that match: 10 of 29, the first 6 shown
```

```
S17: P1, a b c 5.831 7.853 9.498, angles 97.5 90.3 90.4, from DFT
substrate  face        film plane  cells, film:substrate  area (Å²)  film's strains (%)
MgAl2O4    (1 1 0)     (0 0 1)                       1:1       46.0  +2.72 -2.23
InP        (0 0 1)     (0 1 -1)                      1:4       69.3  +2.51 +0.79
TiO2       (1 1 0)     (0 1 1)                       1:4       76.5  +1.23 -0.99
GaP        (0 0 1)     (0 0 1)                       2:6       88.8  -0.93 -2.17
Si         (0 0 1)     (0 0 1)                       2:6       88.6  -1.01 -2.26
CaF2       (0 0 1)     (0 0 1)                       2:6       87.9  -1.41 -2.65
substrates that match: 13 of 29, the first 6 shown
```

```
S109: P1, a b c 7.534 7.943 8.101, angles 102.1 103.7 93.5, from DFT
substrate  face        film plane  cells, film:substrate  area (Å²)  film's strains (%)
SiC        (0 0 0 1)   (1 -1 0)                     1:10       81.8  +0.47 +0.23
AlN        (0 0 0 1)   (1 -1 0)                     1:10       83.3  +1.37 +1.12
GaP        (0 0 1)     (0 1 0)                       2:8      118.3  +2.11 -2.27
Si         (0 0 1)     (0 1 0)                       2:8      118.1  +2.02 -2.35
CaF2       (0 0 1)     (0 1 0)                       2:8      117.2  +1.61 -2.74
substrates that match: 5 of 29
```

```
S19: P1, a b c 5.814 7.842 9.852, angles 79.1 73.7 89.2, from DFT
substrate  face        film plane  cells, film:substrate  area (Å²)  film's strains (%)
Ge         (1 1 0)     (0 0 1)                       1:2       45.2  +2.07 -2.85
GaAs       (1 1 0)     (0 0 1)                       1:2       45.1  +1.99 -2.93
MgAl2O4    (1 1 0)     (0 0 1)                       1:1       46.0  +2.94 -2.02
GaP        (0 0 1)     (0 0 1)                       2:6       88.8  -0.45 -2.23
Si         (1 1 1)     (1 0 1)                       1:6       76.7  +2.29 -2.17
LiF        (0 0 1)     (1 0 1)                      1:10       79.1  +2.48 +0.64
substrates that match: 14 of 29, the first 6 shown
```

```
S30: P1, a b c 5.827 7.839 9.572, angles 76.5 89.8 89.4, from DFT
substrate  face        film plane  cells, film:substrate  area (Å²)  film's strains (%)
MgAl2O4    (1 1 0)     (0 0 1)                       1:1       46.0  +2.94 -2.19
GaP        (0 0 1)     (0 0 1)                       2:6       88.8  -0.72 -2.14
Si         (0 0 1)     (0 0 1)                       2:6       88.6  -0.81 -2.22
CaF2       (0 0 1)     (0 0 1)                       2:6       87.9  -1.21 -2.61
SrTiO3     (0 0 1)     (0 0 1)                       2:6       91.1  +0.59 -0.84
NaCl       (0 0 1)     (0 0 1)                       2:6       92.4  +1.32 -0.12
substrates that match: 10 of 29, the first 6 shown
```

```
S1192: P1, a b c 4.886 6.493 8.138, angles 81.6 84.8 89.7, from DFT
substrate  face        film plane  cells, film:substrate  area (Å²)  film's strains (%)
Al2O3      (1 0 -1 0)  (0 0 1)                       2:1       61.6  -0.15 -2.82
Si         (1 1 0)     (1 0 0)                       2:5      104.4  +2.60 -2.65
GaP        (1 1 0)     (1 0 0)                       2:5      104.6  +2.69 -2.57
TiO2       (0 0 1)     (1 0 0)                       2:5      105.0  +2.99 -2.47
Pt         (1 1 1)     (0 1 -1)                     2:17      113.6  +2.52 +2.17
MgO        (1 1 1)     (1 0 1)                      2:15      113.8  -0.35 -2.61
substrates that match: 6 of 29
```

```
S962: P1, a b c 4.994 6.478 8.167, angles 83.4 88.1 89.9, from DFT
substrate  face        film plane  cells, film:substrate  area (Å²)  film's strains (%)
Cu         (1 1 1)     (0 0 1)                      2:12       65.9  +0.99 +0.82
KCl        (0 0 1)     (0 1 1)                       2:5       97.0  +1.03 -2.08
Pt         (1 1 1)     (0 1 1)                      2:15      100.2  +2.13 +0.06
KTaO3      (1 1 1)     (0 1 -1)                      2:4      109.9  +2.80 -2.63
MgO        (0 0 1)     (1 0 0)                      2:12      105.2  +2.87 -2.74
substrates that match: 5 of 29
```

```
S1352: P1, a b c 5.773 7.220 7.543, angles 114.0 93.7 109.7, from DFT
substrate  face        film plane  cells, film:substrate  area (Å²)  film's strains (%)
Au         (1 1 1)     (0 1 -1)                     2:12       87.5  +0.71 +0.29
MgO        (0 0 1)     (0 1 -1)                     2:10       87.6  +2.57 -1.36
Cu         (1 1 1)     (0 1 0)                      2:16       87.8  +2.90 -1.78
SrTiO3     (1 1 0)     (0 1 -1)                      2:4       85.9  +2.18 -2.93
MgF2       (1 1 0)     (1 0 0)                       2:5       98.4  +0.62 -1.70
Al2O3      (1 1 -2 0)  (1 -1 0)                      2:3      106.6  +2.53 +1.15
substrates that match: 9 of 29, the first 6 shown
```

```
S992: Pm, a b c 5.044 6.522 8.172, angles 90.0 90.9 90.0, from DFT
substrate  face        film plane  cells, film:substrate  area (Å²)  film's strains (%)
Cu         (1 1 1)     (0 0 1)                      2:12       65.9  +0.31 -0.18
CaF2       (1 1 0)     (1 0 -1)                      1:3       62.1  +1.65 -1.68
Si         (1 1 0)     (1 0 -1)                      1:3       62.6  +2.06 -1.29
GaP        (1 1 0)     (1 0 -1)                      1:3       62.8  +2.15 -1.20
Al2O3      (1 1 -2 0)  (1 0 0)                       2:3      106.6  +0.66 -0.62
MgO        (1 1 1)     (0 1 1)                      2:14      106.3  +1.80 -1.04
substrates that match: 11 of 29, the first 6 shown
```

```
S1182: P1, a b c 5.600 7.013 8.144, angles 65.1 79.3 71.8, from DFT
substrate  face        film plane  cells, film:substrate  area (Å²)  film's strains (%)
InP        (1 1 1)     (0 1 0)                       2:6       90.0  +2.23 -1.75
SiC        (0 0 0 1)   (0 1 1)                      2:11       90.0  +0.62 -2.35
AlN        (0 0 0 1)   (0 1 1)                      2:11       91.6  +1.52 -1.47
Pt         (1 1 1)     (0 1 1)                      2:14       93.6  +2.95 -0.80
MgO        (1 1 1)     (1 1 1)                      2:15      113.8  +0.48 -1.69
Cu         (1 1 1)     (1 1 1)                      2:21      115.3  +2.01 -1.94
substrates that match: 7 of 29, the first 6 shown
```

Those substrates' conventional cells, in Å, as relaxed in r²SCAN+rVV10:
```
MgAl2O4  Fd-3m     8.064 8.064 8.064
Ge       Fd-3m     5.654 5.654 5.654
GaAs     F-43m     5.649 5.649 5.649
TiO2     P4_2/mnm  4.583 4.583 2.951
GaP      F-43m     5.439 5.439 5.439
Si       Fd-3m     5.434 5.434 5.434
MgO      Fm-3m     4.187 4.187 4.187
SiC      P6_3mc    3.074 3.074 10.063
NaCl     Fm-3m     5.551 5.551 5.551
SrTiO3   Pm-3m     3.897 3.897 3.897
LiF      Fm-3m     3.977 3.977 3.977
KTaO3    Pm-3m     3.982 3.982 3.982
InP      F-43m     5.887 5.887 5.887
CaF2     Fm-3m     5.413 5.413 5.413
AlN      P6_3mc    3.101 3.101 4.969
Al2O3    R-3c      4.750 4.750 12.962
Pt       Fm-3m     3.929 3.929 3.929
Cu       Fm-3m     3.561 3.561 3.561
KCl      Fm-3m     6.230 6.230 6.230
Au       Fm-3m     4.103 4.103 4.103
MgF2     P4_2/mnm  4.595 4.595 3.030
```
